# Inelastic neutron scattering: Hg2Ge3Ru3Pb4F44, polymorph F1

The nominal charges in Hg2Ge3Ru3Pb4F44 are Hg +2, Ge +4, Ru +4, Pb +4 and F -1.

The phonons here are calculated in the learned interatomic potential that was used for the structure search.

A neutron that creates a phonon loses that phonon's energy, so the scattering at each momentum transfer Q maps the spectrum. For one mode of angular frequency ω and eigenvector e, the strength is |Σ b·exp(−Q·U·Q/2)·(Q·e)/√m|²·(n + 1)·ħ/(2ω). Σ runs over the primitive cell's N atoms, b is the natural element's coherent scattering length in pymatgen's table, U the atom's mean square displacement, m its mass and n the mode's occupation. The dynamical matrix is taken at Q with the atoms' positions in its phases, so e already holds the phase factor through which the atoms interfere. S(Q, E) is the sum of the strengths in an energy bin, averaged over the directions of Q, and divided by N and by the bin's width. Modes under 0.1 THz are left out.

Polymorph F1's values are those of ordering F2-1 (P1, 56 atoms) alone. It stands for 100% of the weight at 300 K, which is its own and that of any other orderings that weren't calculated and are assigned to it. It is periodic, so disorder among the sites isn't included.

## Polymorph F1

The phonons are the learned potential's, from a supercell of 2968 atoms. In each of 40 shells of Q, 0.25 1/Å thick, 100 vectors were drawn at random. The table gives S(Q, E) in thousandths of fm² per meV and atom, averaged over ranges of Q in 1/Å. Empty rows are skipped. Below the optical modes the scattering comes from few of the vectors, and is the least sure. Warming fills the low modes, but its thermal factor also weakens every one-phonon line, so the warm spectrum can lie under the cold one at high energies.

| Energy (meV) | 20 K, Q 0 to 2 | 20 K, Q 2 to 4 | 20 K, Q 4 to 6 | 20 K, Q 6 to 8 | 20 K, Q 8 to 10 | 300 K, Q 2 to 10 |
| --- | --- | --- | --- | --- | --- | --- |
| 0.0 to 2.6 | 2.0 | 23.4 | 56.1 | 88.4 | 121.1 | 385.3 |
| 2.6 to 5.2 | 5.4 | 58.3 | 144.8 | 273.3 | 371.2 | 639.8 |
| 5.2 to 7.9 | 5.4 | 62.2 | 153.9 | 276.1 | 387.4 | 450.8 |
| 7.9 to 10.5 | 4.2 | 50.8 | 129.1 | 217.9 | 306.5 | 264.6 |
| 10.5 to 13.1 | 3.5 | 44.9 | 113.4 | 191.8 | 267.3 | 187.0 |
| 13.1 to 15.7 | 3.1 | 34.2 | 85.3 | 142.5 | 200.1 | 121.7 |
| 15.7 to 18.4 | 3.1 | 33.5 | 84.4 | 140.0 | 199.5 | 104.2 |
| 18.4 to 21.0 | 2.6 | 28.1 | 71.2 | 122.4 | 164.3 | 80.1 |
| 21.0 to 23.6 | 1.8 | 17.4 | 43.2 | 73.5 | 101.2 | 45.3 |
| 23.6 to 26.2 | 2.0 | 18.1 | 44.6 | 75.3 | 107.0 | 44.0 |
| 26.2 to 28.8 | 2.8 | 22.2 | 55.8 | 96.6 | 133.9 | 49.6 |
| 28.8 to 31.5 | 2.7 | 17.9 | 43.7 | 78.5 | 105.5 | 38.4 |
| 31.5 to 34.1 | 2.9 | 14.4 | 37.0 | 64.6 | 93.4 | 30.6 |
| 34.1 to 36.7 | 2.4 | 12.9 | 30.9 | 56.8 | 78.3 | 26.0 |
| 36.7 to 39.3 | 1.8 | 8.0 | 20.2 | 38.6 | 51.6 | 16.9 |
| 39.3 to 42.0 | 2.0 | 8.7 | 22.3 | 41.1 | 58.1 | 18.9 |
| 42.0 to 44.6 | 1.8 | 6.9 | 18.9 | 34.2 | 48.2 | 16.3 |
| 44.6 to 47.2 | 0.8 | 5.1 | 13.6 | 25.7 | 34.9 | 12.5 |
| 47.2 to 49.8 | 0.3 | 1.2 | 3.4 | 6.5 | 9.5 | 3.2 |
| 52.4 to 55.1 | 0.1 | 1.3 | 3.2 | 6.0 | 8.1 | 2.7 |
| 55.1 to 57.7 | 0.2 | 2.6 | 6.5 | 11.4 | 16.4 | 5.7 |
| 57.7 to 60.3 | 0.4 | 3.7 | 10.1 | 16.4 | 25.1 | 8.3 |
| 60.3 to 62.9 | 0.4 | 3.1 | 8.4 | 14.1 | 22.7 | 6.9 |
| 62.9 to 65.6 | 0.4 | 2.4 | 6.3 | 11.2 | 17.8 | 5.4 |
| 65.6 to 68.2 | 0.3 | 2.0 | 5.3 | 8.9 | 13.1 | 4.2 |
| 68.2 to 70.8 | 0.6 | 4.1 | 10.5 | 17.9 | 28.1 | 8.3 |
| 70.8 to 73.4 | 0.5 | 2.8 | 7.5 | 12.8 | 19.3 | 5.6 |
| 73.4 to 76.0 | 0.7 | 3.1 | 8.0 | 13.1 | 19.7 | 6.0 |
| 76.0 to 78.7 | 0.8 | 3.6 | 9.2 | 15.8 | 24.7 | 7.2 |
| 78.7 to 81.3 | 0.6 | 2.4 | 5.9 | 10.1 | 16.8 | 4.5 |
| 81.3 to 83.9 | 0.7 | 2.3 | 6.1 | 11.2 | 16.7 | 4.7 |
| 83.9 to 86.5 | 0.3 | 1.2 | 3.0 | 5.4 | 8.6 | 2.3 |
| 86.5 to 89.1 | 0.6 | 2.9 | 7.2 | 12.9 | 19.8 | 5.3 |
| 89.1 to 91.8 | 0.2 | 1.1 | 2.7 | 4.7 | 6.8 | 1.9 |
| 91.8 to 94.4 | 0.1 | 0.3 | 0.8 | 1.3 | 2.1 | 0.6 |
| 94.4 to 97.0 | 0.1 | 0.5 | 1.1 | 2.1 | 2.9 | 0.8 |
| 97.0 to 99.6 | 0.0 | 0.2 | 0.4 | 0.9 | 1.2 | 0.4 |
| 99.6 to 102.3 | 0.1 | 0.7 | 1.4 | 3.1 | 4.0 | 1.1 |

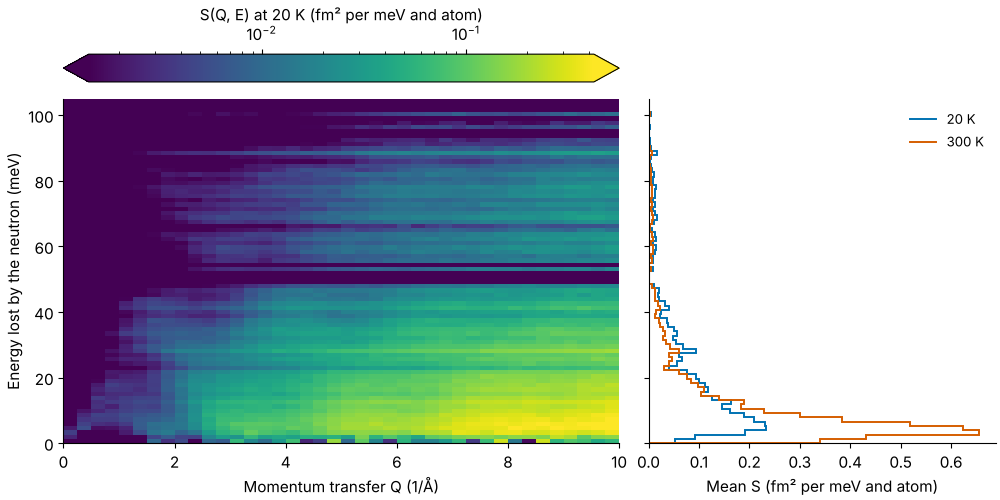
The coherent one-phonon scattering by a powder of F1 at 20 K (left, on a logarithmic scale), and its mean over Q from 2 to 10 1/Å at two temperatures (right). The speckle comes from sampling 100 vectors in each shell of Q.

These are the peaks of the mean spectrum at 20 K. A peak is a bin, 1.31 meV wide, that stands over three combined standard errors above the dip between it and any higher one. The search starts after the first bin that lies wholly above 0.1 THz, and at most the ten highest are listed.

| Energy (meV) | THz | S (fm² per meV and atom) | Standard error of S over ten batches of directions |
| --- | --- | --- | --- |
| 4.6 | 1.11 | 0.2330 | ±0.0027 |
| 12.5 | 3.01 | 0.1629 | ±0.0013 |
| 16.4 | 3.96 | 0.1175 | ±0.0013 |
| 25.6 | 6.18 | 0.0664 | ±0.0009 |
| 28.2 | 6.82 | 0.0940 | ±0.0010 |
| 33.4 | 8.08 | 0.0563 | ±0.0006 |
| 41.3 | 9.99 | 0.0402 | ±0.0007 |
| 46.5 | 11.25 | 0.0206 | ±0.0003 |
| 68.8 | 16.64 | 0.0165 | ±0.0004 |
| 88.5 | 21.40 | 0.0160 | ±0.0002 |

## Limits

As a test, six supercells were drawn from the harmonic phonons' own distribution of displacements, with zero-point motion. This is the rms force that the harmonic constants miss in them, as a share of the whole, at the first of 100, 300 and 600 K where it passes 40%. The test's supercell is smaller than the phonons', and has harmonic constants of its own. A large share need not shift an element's mean frequency much.

| T (K) | All atoms of F1 | F | Ge | Ru | Hg | Pb |
| --- | --- | --- | --- | --- | --- | --- |
| 300 | 30% | 30% | 30% | 26% | 42% | 37% |
| 600 | 44% | 46% | 41% | 34% | 51% | 46% |

The bars cover the sampling alone. Incoherent scattering, absorption, scattering by several phonons and the modes' widths are left out, as is which Q and E an instrument can reach. For these phonons DFT's structure of F1 was relaxed afresh in the learned potential, which changed it by −0.8% in volume and up to 0.35 Å in an atom's place. The phonons are those of the result, which can differ from the search's structure too. In F1 44% of the rms force at 600 K isn't harmonic, so its values at that temperature and above are rough. For Hg in F1 42% of the rms force isn't harmonic at 300 K, so that element's motion is rough from there. No separate long-range electric term is added to the phonons, so the splitting of longitudinal from transverse optical modes is missing at Γ and rough near it. Neutrons are strongly absorbed by natural Hg, and that absorption is left out. The potential has no spins, and magnetic scattering is left out.
